# Phonon polaritons: Ca9Ge4Kr5O27, polymorph S36

The nominal charges in Ca9Ge4Kr5O27 are Ca +2, Ge +4, Kr +4 and O -2.

The modes are from r²SCAN+rVV10, and the response to a field from HSE06, in our DFT code. The log of the vibrations tells of the spins. The mode at 3 cm⁻¹ (A) can't be told from zero, as the noise in the force constants is worth up to 14 cm⁻¹ there. Such modes are left out below.

Light and a polar vibration of the same frequency mix into a phonon polariton. Its wave vector is k = 2πν√ε(ν), where ε(ν) is ε∞ plus each mode's S/(ν₀² − ν²). The strengths S follow from the Born charges and the modes, and are printed in the log of the infrared spectrum.

With ε∞ of 2.849, 2.509 and 2.288 along x, y and z, and without damping, these give the following. A dash marks a negative permittivity, at which no wave travels. Only the diagonal is used, which is approximate in a crystal of this low symmetry.

| cm⁻¹ | ε xx | ε yy | ε zz | k/2π along x, y, z's fields (cm⁻¹) |
| --- | --- | --- | --- | --- |
| 25.4 | 2.67 | -0.82 | -1.65 | 41 – – |
| 50.4 | 15.26 | 6.39 | 3.39 | 197 127 93 |
| 75.4 | 10.05 | 8.16 | 3.06 | 239 215 132 |
| 100.4 | 8.63 | 6.12 | 3.73 | 295 248 194 |
| 125.4 | 11.97 | 7.34 | 3.15 | 434 340 223 |
| 150.4 | 13.40 | 4.88 | 3.86 | 551 332 296 |
| 175.4 | -3.58 | 2.53 | 3.61 | – 279 333 |
| 200.4 | 7.66 | 7.09 | 5.08 | 555 534 452 |
| 225.4 | 11.54 | 6.57 | 5.17 | 766 578 512 |
| 250.4 | -2.99 | 0.24 | 4.53 | – 122 533 |
| 275.4 | -1.61 | 2.54 | 2.32 | – 439 419 |
| 300.4 | 5.52 | 2.50 | -0.41 | 706 475 – |
| 325.4 | -0.17 | -2.51 | 2.95 | – – 559 |
| 350.4 | 4.22 | 7.16 | 4.11 | 720 938 710 |
| 375.4 | 5.37 | 9.74 | 3.89 | 870 1171 740 |
| 400.4 | 54.11 | 8.08 | 6.94 | 2945 1138 1055 |
| 425.4 | -0.77 | -5.27 | -0.58 | – – – |
| 450.4 | 1.77 | -1.48 | -3.83 | 599 – – |
| 475.4 | -0.67 | -0.42 | -0.08 | – – – |
| 500.4 | 1.29 | 0.80 | 1.20 | 568 447 549 |
| 525.4 | 1.94 | 1.36 | 1.65 | 731 612 674 |
| 550.4 | 2.36 | 1.74 | 1.90 | 845 726 759 |
| 575.4 | 2.71 | 2.07 | 2.09 | 947 827 832 |
| 600.4 | 3.05 | 2.40 | 2.26 | 1049 930 902 |
| 625.4 | 3.46 | 2.86 | 2.43 | 1164 1057 976 |
| 650.4 | 4.11 | 3.93 | 2.71 | 1318 1290 1070 |
| 675.4 | 5.82 | 18.59 | 3.84 | 1630 2912 1323 |
| 700.4 | 6.27 | -3.42 | -0.22 | 1754 – – |
| 725.4 | 2.80 | 0.80 | 1.75 | 1213 649 961 |
| 750.4 | 0.58 | 2.36 | 2.04 | 571 1153 1071 |
| 775.4 | 4.86 | 5.56 | 7.89 | 1709 1829 2178 |
| 800.4 | 0.50 | -0.80 | -6.33 | 567 – – |
| 825.4 | 2.01 | 0.79 | 0.53 | 1171 736 600 |
| 850.4 | 2.61 | 1.31 | 1.25 | 1374 974 952 |
| 875.4 | 4.13 | 1.54 | 1.53 | 1779 1088 1083 |
| 900.4 | 0.63 | 1.69 | 1.67 | 712 1169 1164 |
| 925.4 | 1.89 | 1.79 | 1.77 | 1272 1238 1233 |
| 950.4 | 2.24 | 1.87 | 1.85 | 1423 1299 1292 |
| 975.4 | 2.45 | 1.93 | 1.91 | 1528 1356 1347 |
| 1000.4 | 2.63 | 1.98 | 1.95 | 1621 1409 1398 |
| 1025.4 | 2.79 | 2.03 | 1.99 | 1712 1461 1447 |
| 1050.4 | 2.96 | 2.07 | 2.03 | 1809 1512 1496 |
| 1075.4 | 3.18 | 2.11 | 2.06 | 1918 1562 1545 |
| 1100.4 | 3.48 | 2.14 | 2.10 | 2053 1610 1595 |
| 1125.4 | 4.00 | 2.18 | 2.15 | 2252 1662 1650 |
| 1150.4 | 5.26 | 2.24 | 2.24 | 2639 1721 1723 |
| 1175.4 | 14.56 | 2.52 | 2.84 | 4484 1867 1981 |
| 1200.4 | -2.78 | 2.05 | 1.76 | – 1718 1593 |
| 1225.4 | 0.36 | 2.15 | 1.97 | 740 1799 1719 |
| 1250.4 | 1.20 | 2.19 | 2.03 | 1367 1852 1782 |
| 1275.4 | 1.59 | 2.22 | 2.06 | 1609 1900 1832 |
| 1300.4 | 1.83 | 2.24 | 2.09 | 1760 1946 1878 |
| 1325.4 | 2.00 | 2.26 | 2.10 | 1876 1992 1922 |
| 1350.4 | 2.15 | 2.28 | 2.12 | 1981 2038 1966 |
| 1375.4 | 2.34 | 2.30 | 2.14 | 2102 2087 2010 |
| 1400.4 | 3.92 | 2.52 | 2.24 | 2774 2223 2096 |
| 1425.4 | 1.96 | 2.26 | 2.12 | 1995 2141 2077 |
| 1450.4 | 2.16 | 2.29 | 2.14 | 2131 2194 2122 |
| 1475.4 | 2.24 | 2.30 | 2.15 | 2210 2239 2164 |
| 1500.4 | 2.30 | 2.31 | 2.16 | 2276 2283 2204 |
| 1525.4 | 2.34 | 2.33 | 2.17 | 2335 2326 2245 |
| 1550.4 | 2.38 | 2.34 | 2.17 | 2391 2370 2285 |
| 1575.4 | 2.41 | 2.38 | 2.18 | 2448 2428 2328 |
| 1600.4 | 2.44 | 2.33 | 2.19 | 2499 2442 2368 |
| 1625.4 | 2.45 | 2.34 | 2.18 | 2547 2488 2402 |
| 1650.4 | 2.48 | 2.35 | 2.19 | 2597 2530 2441 |
| 1675.4 | 2.49 | 2.36 | 2.19 | 2646 2572 2480 |
| 1700.4 | 2.51 | 2.36 | 2.20 | 2694 2614 2519 |
| 1725.4 | 2.53 | 2.37 | 2.20 | 2742 2655 2558 |
| 1750.4 | 2.54 | 2.37 | 2.20 | 2790 2696 2597 |
| 1775.4 | 2.55 | 2.38 | 2.20 | 2837 2738 2636 |
| 1800.4 | 2.56 | 2.38 | 2.21 | 2883 2779 2675 |
| 1825.4 | 2.58 | 2.39 | 2.21 | 2930 2820 2714 |
| 1850.4 | 2.59 | 2.39 | 2.21 | 2976 2860 2753 |
| 1875.4 | 2.60 | 2.39 | 2.22 | 3022 2901 2791 |
| 1900.4 | 2.60 | 2.40 | 2.22 | 3067 2942 2830 |
| 1925.4 | 2.61 | 2.40 | 2.22 | 3113 2983 2869 |
| 1950.4 | 2.62 | 2.40 | 2.22 | 3158 3024 2907 |
| 1975.4 | 2.63 | 2.41 | 2.22 | 3203 3064 2946 |
| 2000.4 | 2.64 | 2.41 | 2.23 | 3248 3105 2984 |

Where some of the whole tensor's principal values are negative and others positive the crystal is hyperbolic, and guides light on cones. These are the ranges over which the number of negative values stays the same, leaving out those narrower than 3 cm⁻¹:

| From (cm⁻¹) | To (cm⁻¹) | Signs |
| --- | --- | --- |
| 23 | 27 | one principal value negative |
| 28 | 31 | one principal value negative |
| 165 | 169 | one principal value negative |
| 172 | 177 | one principal value negative |
| 235 | 238 | one principal value negative |
| 239 | 247 | one principal value negative |
| 265 | 269 | one principal value negative |
| 275 | 278 | one principal value negative |
| 290 | 294 | one principal value negative |
| 295 | 299 | one principal value negative |
| 306 | 319 | one principal value negative |
| 353 | 356 | one principal value negative |
| 386 | 392 | one principal value negative |
| 397 | 401 | one principal value negative |
| 403 | 410 | one principal value negative |
| 412 | 416 | one principal value negative |
| 416 | 419 | two negative |
| 423 | 436 | one principal value negative |
| 437 | 441 | two negative |
| 441 | 444 | one principal value negative |
| 444 | 457 | two negative |
| 459 | 464 | two negative |
| 471 | 477 | two negative |
| 478 | 488 | one principal value negative |
| 677 | 681 | one principal value negative |
| 687 | 693 | one principal value negative |
| 694 | 698 | one principal value negative |
| 700 | 703 | one principal value negative |
| 704 | 716 | one principal value negative |
| 739 | 743 | one principal value negative |
| 761 | 765 | one principal value negative |
| 768 | 776 | one principal value negative |
| 783 | 787 | one principal value negative |
| 801 | 807 | one principal value negative |
| 807 | 812 | two negative |
| 813 | 820 | one principal value negative |
| 887 | 897 | one principal value negative |
| 1183 | 1222 | one principal value negative |
| 1404 | 1407 | one principal value negative |

A flat face binds a surface polariton near where ε rises through −1, and a small sphere resonates where it rises through −2. Taking each axis as if it were isotropic, and leaving out crossings that lie within 1 cm⁻¹ of a mode with strength along that axis:

| Axis | ε = −1 (cm⁻¹) | ε = −2 (cm⁻¹) |
| --- | --- | --- |
| x | 24, 90, 135, 173, 210, 233, 243, 251, 254, 259, 267, 276, 286, 308, 316, 325, 346, 354, 387, 393, 406, 414, 418, 425, 442, 462, 474, 696, 713, 736, 745, 762, 769, 778, 894, 1209, 1406 | 24, 90, 135, 168, 210, 233, 243, 251, 254, 259, 266, 275, 286, 307, 315, 324, 345, 393, 406, 414, 417, 424, 441, 462, 469, 472, 696, 712, 736, 769, 798, 893, 1203, 1405 |
| y | 25, 141, 173, 220, 244, 253, 298, 309, 326, 354, 363, 393, 399, 404, 413, 417, 431, 440, 452, 463, 468, 473, 669, 680, 690, 701, 706, 771, 778, 785, 800, 810 | 25, 141, 173, 220, 243, 298, 309, 326, 354, 363, 393, 399, 404, 413, 417, 429, 439, 449, 462, 467, 669, 680, 689, 701, 770, 777, 784, 809 |
| z | 26, 192, 256, 266, 292, 425, 454, 464, 472, 735, 745, 763, 777, 784, 803, 813, 1185 | 25, 192, 291, 425, 453, 462, 472, 745, 763, 802, 811, 1184 |

With a break of under 0.5 cm⁻¹ taken as none, the widest band in which ε is under −1 is 1183.0–1209.2 cm⁻¹ along x, 421.3–430.8 cm⁻¹ along y and 444.0–454.1 cm⁻¹ along z. Such a band can end within 1 cm⁻¹ of a mode, and so at a crossing that the table leaves out.

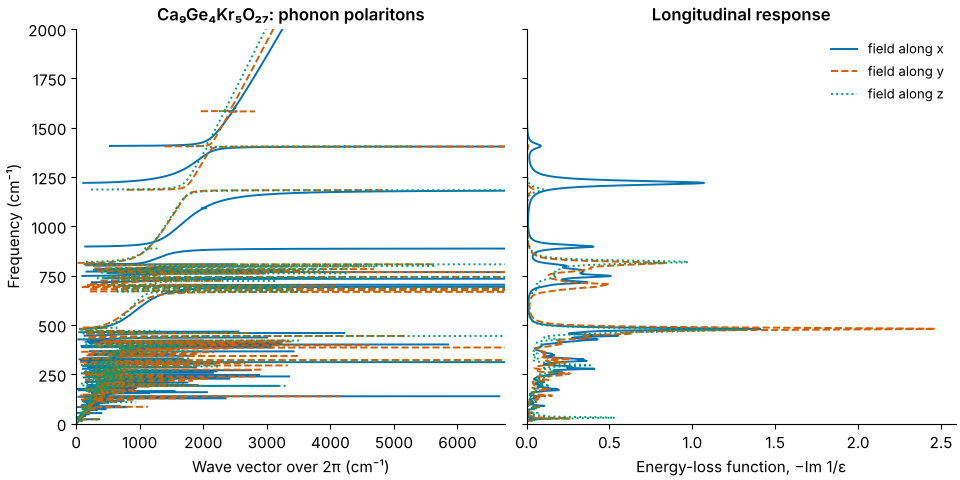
Left: the dispersion of light in polymorph S36 of Ca9Ge4Kr5O27, without damping, for a field along each Cartesian axis. No wave travels where a curve is missing. Right: the energy-loss function with the assumed widths, which peaks at the longitudinal frequencies.

The widest ranges over which it is hyperbolic without a break, on a grid with steps of 0.33 cm⁻¹, are 397–488, 1183–1222 and 797–820 cm⁻¹.
